# Local structure and the atoms' vibrations: YScAl16Hg2O28, polymorph F2

The nominal charges in YScAl16Hg2O28 are Y +3, Sc +3, Al +3, Hg +1 and O -2.

The phonons here are calculated in the learned interatomic potential that was used for the structure search.

Total scattering and X-ray absorption fine structure see distances between atoms, blurred by vibration. Neighbours tend to move together, so the blur is less than their separate motions would give. For two atoms joined by the unit vector d, the mean square relative displacement is σ² = d·U₁·d + d·U₂·d − 2⟨(d·u₁)(d·u₂)⟩, where U is an atom's own mean square displacement and the last term is summed over all the phonons with their phases.

Polymorph F2's values are those of ordering F2-1 (P1, 48 atoms) alone. It stands for 99% of the weight at 300 K, which is its own and that of any other orderings that weren't calculated and are assigned to it. It is periodic, so disorder among the sites isn't included.

## Polymorph F2

The phonons are the learned potential's, from a supercell of 3408 atoms and a mesh of 8×8×6 wave vectors. Distances are those of its static structure, with no thermal expansion.

### Near contacts

Each row is a set of contacts that symmetry makes equal, in the first shell of its two elements. Two elements are listed if their shortest distance is within 1.25 times the larger of their nearest-neighbour distances. A shell ends at the widest gap in their distances that begins within 1.35 times the shortest. σ² is in Å². The last column is the share of the two atoms' separate motion at 300 K that their moving together removes.

| Pair | Length (Å) | In the primitive cell | σ² at 20 K | σ² at 100 K | σ² at 200 K | σ² at 300 K | σ² at 450 K | σ² at 600 K | Correlation |
| --- | --- | --- | --- | --- | --- | --- | --- | --- | --- |
| Al–O | 1.713 | 1 | 0.0020 | 0.0020 | 0.0020 | 0.0021 | 0.0024 | 0.0027 | 72% |
| Al–O | 1.715 | 1 | 0.0020 | 0.0020 | 0.0020 | 0.0021 | 0.0024 | 0.0028 | 68% |
| Al–O | 1.732 | 1 | 0.0021 | 0.0021 | 0.0021 | 0.0022 | 0.0025 | 0.0029 | 70% |
| Al–O | 1.734 | 1 | 0.0022 | 0.0022 | 0.0022 | 0.0023 | 0.0026 | 0.0031 | 71% |
| Al–O | 1.745 | 1 | 0.0022 | 0.0022 | 0.0022 | 0.0024 | 0.0027 | 0.0032 | 70% |
| Al–O | 1.756 | 1 | 0.0022 | 0.0022 | 0.0022 | 0.0024 | 0.0027 | 0.0032 | 66% |
| Al–O | 1.769 | 1 | 0.0024 | 0.0024 | 0.0024 | 0.0026 | 0.0031 | 0.0036 | 67% |
| Al–O | 1.770 | 1 | 0.0024 | 0.0024 | 0.0025 | 0.0026 | 0.0031 | 0.0037 | 68% |
| Al–O | 1.774 | 1 | 0.0023 | 0.0024 | 0.0024 | 0.0026 | 0.0030 | 0.0036 | 68% |
| Al–O | 1.775 | 1 | 0.0024 | 0.0024 | 0.0025 | 0.0027 | 0.0032 | 0.0039 | 68% |
| Al–O | 1.777 | 1 | 0.0023 | 0.0023 | 0.0024 | 0.0025 | 0.0029 | 0.0035 | 59% |
| Al–O | 1.778 | 1 | 0.0023 | 0.0024 | 0.0024 | 0.0026 | 0.0031 | 0.0036 | 62% |
| Al–O | 1.779 | 1 | 0.0023 | 0.0024 | 0.0024 | 0.0026 | 0.0030 | 0.0036 | 63% |
| Al–O | 1.781 | 1 | 0.0024 | 0.0024 | 0.0025 | 0.0026 | 0.0031 | 0.0036 | 64% |
| Al–O | 1.784 | 1 | 0.0025 | 0.0025 | 0.0026 | 0.0028 | 0.0034 | 0.0041 | 67% |
| Al–O | 1.790 | 1 | 0.0024 | 0.0024 | 0.0025 | 0.0027 | 0.0032 | 0.0038 | 59% |
| Al–O | 1.792 | 1 | 0.0025 | 0.0025 | 0.0026 | 0.0028 | 0.0033 | 0.0039 | 59% |
| Al–O | 1.794 | 1 | 0.0025 | 0.0025 | 0.0026 | 0.0028 | 0.0032 | 0.0039 | 59% |
| Al–O | 1.794 | 1 | 0.0025 | 0.0025 | 0.0026 | 0.0028 | 0.0033 | 0.0039 | 57% |
| Al–O | 1.797 | 1 | 0.0025 | 0.0025 | 0.0026 | 0.0028 | 0.0034 | 0.0040 | 61% |
| Al–O | 1.798 | 1 | 0.0025 | 0.0025 | 0.0026 | 0.0028 | 0.0034 | 0.0040 | 59% |
| Al–O | 1.804 | 1 | 0.0025 | 0.0025 | 0.0026 | 0.0029 | 0.0034 | 0.0041 | 61% |
| Al–O | 1.808 | 1 | 0.0026 | 0.0026 | 0.0027 | 0.0029 | 0.0035 | 0.0042 | 60% |
| Al–O | 1.812 | 1 | 0.0025 | 0.0025 | 0.0027 | 0.0029 | 0.0035 | 0.0042 | 60% |
| Al–O | 1.814 | 1 | 0.0025 | 0.0026 | 0.0027 | 0.0029 | 0.0035 | 0.0042 | 53% |
| Al–O | 1.816 | 1 | 0.0026 | 0.0027 | 0.0028 | 0.0030 | 0.0036 | 0.0044 | 61% |
| Al–O | 1.817 | 1 | 0.0026 | 0.0026 | 0.0027 | 0.0029 | 0.0035 | 0.0041 | 55% |
| Al–O | 1.820 | 1 | 0.0028 | 0.0028 | 0.0030 | 0.0033 | 0.0041 | 0.0050 | 62% |
| Al–O | 1.821 | 1 | 0.0026 | 0.0026 | 0.0027 | 0.0030 | 0.0036 | 0.0044 | 57% |
| Al–O | 1.823 | 1 | 0.0027 | 0.0027 | 0.0029 | 0.0031 | 0.0038 | 0.0046 | 58% |
| Al–O | 1.824 | 1 | 0.0027 | 0.0027 | 0.0028 | 0.0031 | 0.0038 | 0.0046 | 61% |
| Al–O | 1.831 | 1 | 0.0027 | 0.0028 | 0.0030 | 0.0033 | 0.0041 | 0.0050 | 64% |
| Al–O | 1.834 | 1 | 0.0026 | 0.0026 | 0.0027 | 0.0030 | 0.0036 | 0.0043 | 51% |
| Al–O | 1.835 | 1 | 0.0028 | 0.0028 | 0.0030 | 0.0033 | 0.0040 | 0.0048 | 57% |
| Al–O | 1.843 | 1 | 0.0028 | 0.0028 | 0.0030 | 0.0033 | 0.0040 | 0.0049 | 53% |
| Al–O | 1.844 | 1 | 0.0027 | 0.0027 | 0.0028 | 0.0031 | 0.0038 | 0.0045 | 48% |
| Al–O | 1.846 | 1 | 0.0028 | 0.0028 | 0.0029 | 0.0033 | 0.0040 | 0.0048 | 52% |
| Al–O | 1.852 | 1 | 0.0029 | 0.0029 | 0.0030 | 0.0033 | 0.0041 | 0.0050 | 54% |
| Al–O | 1.854 | 1 | 0.0029 | 0.0029 | 0.0031 | 0.0035 | 0.0043 | 0.0052 | 55% |
| Al–O | 1.857 | 1 | 0.0030 | 0.0031 | 0.0033 | 0.0038 | 0.0047 | 0.0058 | 59% |
| Al–O | 1.868 | 1 | 0.0028 | 0.0028 | 0.0030 | 0.0034 | 0.0043 | 0.0052 | 50% |
| Al–O | 1.871 | 1 | 0.0030 | 0.0030 | 0.0033 | 0.0037 | 0.0047 | 0.0058 | 56% |
| Al–O | 1.873 | 1 | 0.0031 | 0.0032 | 0.0034 | 0.0040 | 0.0050 | 0.0062 | 53% |
| Al–O | 1.874 | 1 | 0.0030 | 0.0030 | 0.0032 | 0.0036 | 0.0044 | 0.0054 | 47% |
| Al–O | 1.875 | 1 | 0.0028 | 0.0029 | 0.0030 | 0.0034 | 0.0042 | 0.0051 | 45% |
| Al–O | 1.880 | 1 | 0.0030 | 0.0031 | 0.0033 | 0.0037 | 0.0046 | 0.0057 | 47% |
| Al–O | 1.885 | 1 | 0.0031 | 0.0031 | 0.0033 | 0.0038 | 0.0047 | 0.0059 | 45% |
| Al–O | 1.886 | 1 | 0.0029 | 0.0029 | 0.0031 | 0.0036 | 0.0044 | 0.0054 | 48% |
| Al–O | 1.891 | 1 | 0.0030 | 0.0031 | 0.0032 | 0.0037 | 0.0045 | 0.0056 | 45% |
| Al–O | 1.892 | 1 | 0.0030 | 0.0030 | 0.0032 | 0.0037 | 0.0046 | 0.0056 | 43% |
| Al–O | 1.893 | 1 | 0.0032 | 0.0032 | 0.0035 | 0.0041 | 0.0051 | 0.0064 | 49% |
| Al–O | 1.895 | 1 | 0.0031 | 0.0031 | 0.0033 | 0.0038 | 0.0047 | 0.0058 | 50% |
| Al–O | 1.897 | 1 | 0.0031 | 0.0032 | 0.0034 | 0.0039 | 0.0049 | 0.0060 | 46% |
| Al–O | 1.899 | 1 | 0.0032 | 0.0032 | 0.0035 | 0.0040 | 0.0051 | 0.0063 | 45% |
| Al–O | 1.901 | 1 | 0.0032 | 0.0033 | 0.0036 | 0.0041 | 0.0052 | 0.0065 | 47% |
| Al–O | 1.908 | 1 | 0.0034 | 0.0035 | 0.0038 | 0.0044 | 0.0056 | 0.0070 | 46% |
| Al–O | 1.913 | 1 | 0.0038 | 0.0038 | 0.0042 | 0.0050 | 0.0066 | 0.0083 | 56% |
| Al–O | 1.914 | 1 | 0.0033 | 0.0033 | 0.0036 | 0.0042 | 0.0053 | 0.0066 | 42% |
| Al–O | 1.918 | 1 | 0.0032 | 0.0033 | 0.0036 | 0.0042 | 0.0053 | 0.0066 | 42% |
| Al–O | 1.918 | 1 | 0.0033 | 0.0034 | 0.0037 | 0.0042 | 0.0054 | 0.0067 | 39% |
| Al–O | 1.923 | 1 | 0.0033 | 0.0034 | 0.0038 | 0.0044 | 0.0057 | 0.0071 | 40% |
| Al–O | 1.927 | 1 | 0.0033 | 0.0034 | 0.0037 | 0.0043 | 0.0054 | 0.0068 | 39% |
| Al–O | 1.938 | 1 | 0.0036 | 0.0037 | 0.0041 | 0.0048 | 0.0063 | 0.0079 | 37% |
| Al–O | 1.946 | 1 | 0.0035 | 0.0036 | 0.0040 | 0.0047 | 0.0060 | 0.0076 | 36% |
| Al–O | 1.947 | 1 | 0.0036 | 0.0037 | 0.0042 | 0.0051 | 0.0067 | 0.0084 | 33% |
| Al–O | 1.948 | 1 | 0.0034 | 0.0035 | 0.0039 | 0.0046 | 0.0059 | 0.0074 | 37% |
| Al–O | 1.952 | 1 | 0.0037 | 0.0039 | 0.0046 | 0.0057 | 0.0076 | 0.0096 | 32% |
| Al–O | 1.953 | 1 | 0.0036 | 0.0037 | 0.0042 | 0.0050 | 0.0065 | 0.0082 | 35% |
| Al–O | 1.958 | 1 | 0.0036 | 0.0037 | 0.0041 | 0.0049 | 0.0063 | 0.0079 | 32% |
| Al–O | 1.958 | 1 | 0.0037 | 0.0038 | 0.0044 | 0.0053 | 0.0070 | 0.0089 | 36% |
| Al–O | 1.960 | 1 | 0.0036 | 0.0037 | 0.0041 | 0.0049 | 0.0064 | 0.0080 | 33% |
| Al–O | 1.966 | 1 | 0.0038 | 0.0039 | 0.0044 | 0.0053 | 0.0069 | 0.0087 | 36% |
| Al–O | 1.966 | 1 | 0.0036 | 0.0037 | 0.0041 | 0.0049 | 0.0064 | 0.0081 | 32% |
| Al–O | 1.982 | 1 | 0.0040 | 0.0040 | 0.0046 | 0.0056 | 0.0075 | 0.0094 | 31% |
| Al–O | 1.982 | 1 | 0.0039 | 0.0039 | 0.0045 | 0.0054 | 0.0071 | 0.0090 | 31% |
| Al–O | 1.983 | 1 | 0.0038 | 0.0039 | 0.0044 | 0.0053 | 0.0070 | 0.0089 | 28% |
| Al–O | 1.990 | 1 | 0.0039 | 0.0040 | 0.0047 | 0.0057 | 0.0076 | 0.0097 | 29% |
| Al–O | 1.999 | 1 | 0.0042 | 0.0046 | 0.0056 | 0.0071 | 0.0096 | 0.0124 | 24% |
| Al–O | 2.001 | 1 | 0.0045 | 0.0047 | 0.0056 | 0.0071 | 0.0096 | 0.0123 | 24% |
| Al–O | 2.019 | 1 | 0.0043 | 0.0045 | 0.0054 | 0.0068 | 0.0092 | 0.0118 | 21% |
| Al–O | 2.021 | 1 | 0.0043 | 0.0044 | 0.0052 | 0.0065 | 0.0087 | 0.0112 | 21% |
| Al–O | 2.036 | 1 | 0.0042 | 0.0044 | 0.0052 | 0.0065 | 0.0088 | 0.0113 | 20% |
| Al–O | 2.113 | 1 | 0.0051 | 0.0054 | 0.0069 | 0.0090 | 0.0124 | 0.0161 | 5% |
| Al–O | 2.133 | 1 | 0.0056 | 0.0062 | 0.0084 | 0.0111 | 0.0157 | 0.0204 | −2% |
| Sc–O | 1.992 | 1 | 0.0024 | 0.0024 | 0.0026 | 0.0029 | 0.0036 | 0.0044 | 60% |
| Sc–O | 2.052 | 1 | 0.0030 | 0.0030 | 0.0033 | 0.0039 | 0.0050 | 0.0062 | 56% |
| Sc–O | 2.067 | 1 | 0.0027 | 0.0028 | 0.0031 | 0.0037 | 0.0047 | 0.0059 | 57% |
| Sc–O | 2.093 | 1 | 0.0028 | 0.0029 | 0.0033 | 0.0039 | 0.0050 | 0.0063 | 51% |
| Sc–O | 2.160 | 1 | 0.0032 | 0.0034 | 0.0040 | 0.0050 | 0.0066 | 0.0084 | 36% |
| Y–O | 2.210 | 1 | 0.0024 | 0.0025 | 0.0028 | 0.0033 | 0.0043 | 0.0054 | 53% |
| Y–O | 2.253 | 1 | 0.0030 | 0.0031 | 0.0036 | 0.0044 | 0.0059 | 0.0075 | 59% |
| Y–O | 2.277 | 1 | 0.0035 | 0.0038 | 0.0048 | 0.0062 | 0.0085 | 0.0109 | 49% |
| Y–O | 2.422 | 1 | 0.0041 | 0.0047 | 0.0064 | 0.0085 | 0.0120 | 0.0156 | 32% |
| Y–O | 2.440 | 1 | 0.0039 | 0.0044 | 0.0058 | 0.0077 | 0.0108 | 0.0141 | 28% |
| Y–O | 2.571 | 1 | 0.0049 | 0.0058 | 0.0084 | 0.0115 | 0.0164 | 0.0215 | 9% |
| Y–O | 2.847 | 1 | 0.0049 | 0.0057 | 0.0081 | 0.0111 | 0.0158 | 0.0207 | 1% |
| Y–O | 2.872 | 1 | 0.0051 | 0.0067 | 0.0103 | 0.0144 | 0.0208 | 0.0274 | −16% |
| Hg–O | 2.055 | 1 | 0.0022 | 0.0022 | 0.0024 | 0.0028 | 0.0035 | 0.0044 | 79% |
| Hg–O | 2.257 | 1 | 0.0035 | 0.0041 | 0.0054 | 0.0072 | 0.0100 | 0.0130 | 49% |
| Hg–Hg | 2.535 | 1 | 0.0009 | 0.0011 | 0.0017 | 0.0024 | 0.0035 | 0.0046 | 82% |

Where a shell is narrow, a measurement sees its thermal σ² and the static variance of its lengths added together. By kind, and split at any gap of over 0.2 Å, these are:

| Pair | Contacts in the primitive cell | Mean length (Å) | Static variance (Å²) | Thermal σ² at 20 K (Å²) | At 300 K | Range of lengths (Å) | Range of σ² at 300 K |
| --- | --- | --- | --- | --- | --- | --- | --- |
| Al–O | 84 | 1.873 | 0.0077 | 0.0031 | 0.0040 | 1.713 to 2.133 | 0.0021 to 0.0111 |
| Sc–O | 5 | 2.073 | 0.0030 | 0.0028 | 0.0039 | 1.992 to 2.160 | 0.0029 to 0.0050 |
| Y–O from 2.21 Å | 6 | 2.362 | 0.0159 | 0.0036 | 0.0069 | 2.210 to 2.571 | 0.0033 to 0.0115 |
| Y–O from 2.85 Å | 2 | 2.859 | 0.0002 | 0.0050 | 0.0127 | 2.847 to 2.872 | 0.0111 to 0.0144 |
| Hg–O from 2.06 Å | 1 | 2.055 | 0.0000 | 0.0022 | 0.0028 | 2.055 to 2.055 | 0.0028 to 0.0028 |
| Hg–O from 2.26 Å | 1 | 2.257 | 0.0000 | 0.0035 | 0.0072 | 2.257 to 2.257 | 0.0072 to 0.0072 |
| Hg–Hg | 1 | 2.535 | 0.0000 | 0.0009 | 0.0024 | 2.535 to 2.535 | 0.0024 to 0.0024 |

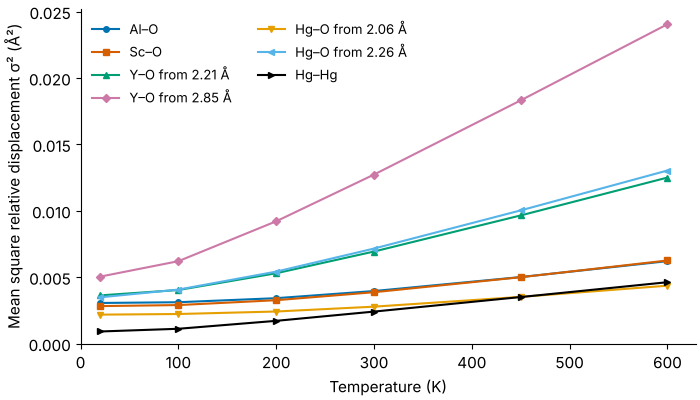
The mean σ² of each kind of near contact in F2. A stiff bond has a small value that rises slowly.

### Pair distribution

Every pair within 13.5 Å adds a Gaussian of variance σ² at its distance. With ρᵢⱼ(r) the pairs of two elements per Å and per atom, each counted from both of its atoms, ρ the atoms per Å³ and w an element's weight, G(r) = Σ wᵢ·wⱼ·ρᵢⱼ(r)/(⟨w⟩²·r) − 4πr·ρ. Here ρ = 1/10.403. For X-rays w is taken as the atomic number, and for neutrons it is the natural element's scattering length in pymatgen's table. At 300 K, in 1/Å²:

| r (Å) | X-rays | neutrons |
| --- | --- | --- |
| 1.20 | −1.45 | −1.45 |
| 1.30 | −1.57 | −1.57 |
| 1.40 | −1.69 | −1.69 |
| 1.50 | −1.81 | −1.81 |
| 1.60 | −1.91 | −1.91 |
| 1.70 | −0.89 | −0.68 |
| 1.80 | 1.70 | 2.41 |
| 1.90 | 1.13 | 1.82 |
| 2.00 | −0.14 | 0.61 |
| 2.10 | −1.20 | −0.61 |
| 2.20 | −1.59 | −1.48 |
| 2.30 | −1.87 | −1.94 |
| 2.40 | −2.12 | −1.96 |
| 2.50 | 1.81 | 0.27 |
| 2.60 | 0.67 | 1.42 |
| 2.70 | −0.04 | 2.66 |
| 2.80 | 0.45 | 3.35 |
| 2.90 | −0.04 | 1.58 |
| 3.00 | −0.69 | −0.87 |
| 3.10 | −0.56 | −1.31 |
| 3.20 | 0.38 | −0.59 |
| 3.30 | 1.45 | 0.12 |
| 3.40 | 1.85 | 0.36 |
| 3.50 | 1.30 | 0.10 |
| 3.60 | 0.25 | −0.29 |
| 3.70 | −0.39 | −0.49 |
| 3.80 | −0.57 | −0.48 |
| 3.90 | −0.98 | −1.13 |
| 4.00 | −0.89 | −1.60 |
| 4.10 | −0.39 | −1.18 |
| 4.20 | 0.10 | −0.27 |
| 4.30 | 0.63 | 0.70 |
| 4.40 | 1.02 | 1.21 |
| 4.50 | 0.30 | 0.80 |
| 4.60 | −0.66 | 0.60 |
| 4.70 | −0.51 | 1.26 |
| 4.80 | 0.19 | 2.07 |
| 4.90 | 0.10 | 1.19 |
| 5.00 | −0.10 | −0.04 |
| 5.10 | 0.05 | −0.52 |
| 5.20 | 0.04 | −0.95 |
| 5.30 | 0.02 | −0.89 |
| 5.40 | −0.07 | −0.15 |
| 5.50 | −0.22 | 0.23 |
| 5.60 | −0.24 | −0.02 |
| 5.70 | −0.54 | −0.39 |
| 5.80 | −0.95 | −0.74 |
| 5.90 | −0.82 | −0.84 |
| 6.00 | −0.69 | −0.67 |
| 6.10 | −1.07 | −0.78 |
| 6.20 | −1.37 | −0.79 |
| 6.30 | −0.78 | −0.70 |
| 6.40 | 0.19 | −0.57 |
| 6.50 | 0.73 | −0.06 |
| 6.60 | 0.75 | 0.61 |
| 6.70 | 0.33 | 0.52 |
| 6.80 | 0.21 | 0.27 |
| 6.90 | 0.41 | 0.19 |
| 7.00 | 0.85 | 0.41 |
| 7.10 | 1.72 | 1.52 |
| 7.20 | 2.11 | 2.31 |
| 7.30 | 1.72 | 2.12 |
| 7.40 | 1.68 | 1.48 |
| 7.50 | 0.69 | −0.22 |
| 7.60 | −0.60 | −1.52 |
| 7.70 | −1.21 | −1.86 |
| 7.80 | −0.89 | −1.33 |
| 7.90 | −0.61 | −1.02 |
| 8.00 | −0.70 | −1.09 |

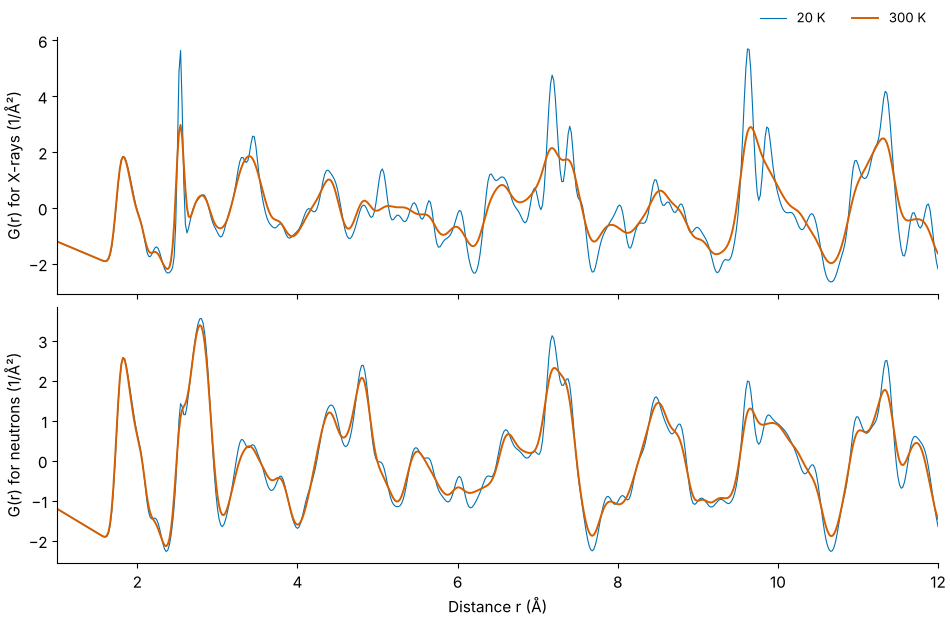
The reduced pair distribution function of F2 at 20 and 300 K, weighted for X-rays and for neutrons. The peaks' widths come from harmonic vibration alone, with no instrument's blur.

### Kinetic energies and isotopes

An atom's kinetic energy K is half of its share of every mode's energy, and its mean force constant is its mass times its mean square angular frequency. K exceeds the classical 3kT/2 by an amount that, when hot, goes as the force constant over the mass, so among one element's sites the stiffest draws the heavy isotopes most. Modes too soft to count elsewhere are given their classical energy here. For a nominal isotope one unit heavier than the element's mean mass m, whether or not it has one, ln β = (K/kT − 3/2)/(m + 1), to first order in the mass. For the first site below at 300 K that is (60.721/25.852 − 1.5)/(16.00 + 1) = 49.93×10⁻³. Between two phases at equilibrium the difference of their 1000 ln β is the vibrational part of the fractionation, per thousand. In the heaviest elements the nucleus's size matters more.

| Element | Atoms | Nearest neighbour (Å) | K at 20 K (meV) | K at 300 K | K at 600 K | Force constant (N/m) | 1000 ln β at 300 K | At 600 K |
| --- | --- | --- | --- | --- | --- | --- | --- | --- |
| O | 1 | 1.797 | 51.463 | 60.721 | 89.752 | 323 | 49.93 | 13.88 |
| O | 1 | 1.734 | 43.202 | 56.295 | 87.360 | 260 | 39.86 | 11.16 |
| O | 1 | 1.834 | 53.857 | 62.141 | 90.538 | 343 | 53.16 | 14.77 |
| O | 1 | 1.843 | 47.076 | 57.419 | 87.770 | 268 | 42.42 | 11.62 |
| O | 1 | 1.713 | 50.976 | 61.322 | 90.374 | 343 | 51.30 | 14.58 |
| O | 1 | 1.777 | 52.272 | 61.122 | 89.986 | 329 | 50.84 | 14.14 |
| O | 1 | 1.814 | 45.861 | 57.197 | 87.753 | 269 | 41.91 | 11.60 |
| O | 1 | 1.715 | 50.246 | 60.617 | 89.920 | 330 | 49.70 | 14.07 |
| O | 1 | 1.794 | 52.459 | 61.384 | 90.137 | 333 | 51.44 | 14.31 |
| O | 1 | 1.893 | 44.990 | 55.995 | 86.937 | 246 | 39.18 | 10.67 |
| O | 1 | 1.913 | 39.893 | 52.566 | 84.933 | 192 | 31.38 | 8.39 |
| O | 1 | 1.953 | 44.096 | 55.258 | 86.495 | 234 | 37.50 | 10.17 |
| O | 1 | 1.857 | 48.810 | 58.623 | 88.467 | 287 | 45.16 | 12.41 |
| O | 1 | 1.846 | 50.651 | 59.916 | 89.248 | 309 | 48.10 | 13.30 |
| O | 1 | 1.774 | 48.824 | 59.597 | 89.202 | 309 | 47.37 | 13.25 |
| O | 1 | 1.770 | 39.215 | 53.052 | 85.365 | 205 | 32.48 | 8.88 |
| O | 1 | 1.844 | 49.043 | 58.712 | 88.535 | 289 | 45.36 | 12.49 |
| O | 1 | 1.775 | 50.457 | 60.513 | 89.745 | 324 | 49.46 | 13.87 |
| O | 1 | 1.732 | 51.657 | 62.167 | 90.889 | 357 | 53.22 | 15.17 |
| O | 1 | 1.817 | 53.028 | 61.492 | 90.150 | 333 | 51.69 | 14.33 |
| O | 1 | 1.885 | 48.748 | 58.622 | 88.493 | 288 | 45.16 | 12.44 |
| O | 1 | 1.745 | 51.540 | 61.587 | 90.440 | 343 | 51.90 | 14.66 |
| O | 1 | 1.769 | 41.010 | 53.996 | 85.901 | 220 | 34.63 | 9.49 |
| O | 1 | 1.897 | 48.729 | 58.280 | 88.221 | 280 | 44.38 | 12.13 |
| O | 1 | 1.820 | 45.970 | 56.537 | 87.233 | 254 | 40.41 | 11.01 |
| O | 1 | 1.779 | 48.041 | 58.862 | 88.734 | 296 | 45.70 | 12.72 |
| O | 1 | 1.792 | 51.793 | 60.955 | 89.882 | 326 | 50.46 | 14.02 |
| O | 1 | 1.778 | 48.722 | 59.392 | 89.123 | 307 | 46.91 | 13.16 |
| Al | 1 | 1.713 | 46.234 | 58.128 | 88.431 | 488 | 26.75 | 7.52 |
| Al | 1 | 1.852 | 39.465 | 52.591 | 85.008 | 328 | 19.10 | 5.15 |
| Al | 1 | 1.814 | 42.038 | 54.345 | 86.042 | 375 | 21.52 | 5.87 |
| Al | 1 | 1.775 | 42.609 | 55.297 | 86.670 | 405 | 22.84 | 6.30 |
| Al | 1 | 1.784 | 41.403 | 54.415 | 86.134 | 381 | 21.62 | 5.93 |
| Al | 1 | 1.821 | 39.347 | 52.654 | 85.058 | 331 | 19.18 | 5.19 |
| Al | 1 | 1.817 | 41.893 | 54.270 | 85.989 | 373 | 21.42 | 5.83 |
| Al | 1 | 1.844 | 40.411 | 53.166 | 85.343 | 343 | 19.89 | 5.38 |
| Al | 1 | 1.794 | 41.061 | 54.095 | 85.934 | 371 | 21.17 | 5.79 |
| Al | 1 | 1.745 | 44.909 | 57.045 | 87.731 | 455 | 25.25 | 7.03 |
| Al | 1 | 1.790 | 37.958 | 51.792 | 84.578 | 309 | 17.99 | 4.85 |
| Al | 1 | 1.874 | 40.342 | 53.120 | 85.313 | 342 | 19.83 | 5.36 |
| Al | 1 | 1.715 | 45.104 | 57.324 | 87.967 | 467 | 25.64 | 7.20 |
| Al | 1 | 1.797 | 39.860 | 53.245 | 85.436 | 349 | 20.00 | 5.45 |
| Al | 1 | 1.794 | 41.712 | 54.548 | 86.202 | 383 | 21.80 | 5.98 |
| Al | 1 | 1.778 | 42.033 | 54.959 | 86.473 | 396 | 22.37 | 6.16 |
| Sc | 1 | 1.992 | 27.200 | 46.278 | 81.531 | 290 | 6.31 | 1.67 |
| Y | 1 | 2.210 | 15.931 | 41.560 | 78.997 | 206 | 1.20 | 0.31 |
| Hg | 1 | 2.257 | 7.514 | 39.557 | 77.952 | 127 | 0.15 | 0.04 |
| Hg | 1 | 2.055 | 8.403 | 39.812 | 78.091 | 172 | 0.20 | 0.05 |

## Limits

The motion is harmonic, so the peaks are symmetric. These values have no error bar of their own. No separate long-range electric term is added to the phonons, so the splitting of longitudinal from transverse optical modes is missing at Γ and rough near it. Neutrons are strongly absorbed by natural Hg, and that absorption is left out.
